# Valence photoemission: CoRe6Au, polymorph F1

CoRe6Au is treated as an alloy, with no charges.

An X-ray ejects a valence electron from close to a nucleus, where its orbital is much as in the free atom. So the spectrum is the density of filled states, with each element's s, p, d and f parts weighted by that atomic shell's cross-section: I(E) = Σ (σ/s) × D(E), with s the share that is explained below. The weights fall at different rates as the photons harden, so two photon energies tell the orbitals apart.

The states are from r²SCAN, at a cutoff of 500 eV, on the structure that r²SCAN+rVV10 relaxed, and are repeated in LAK, a meta-GGA of another design, for an error bar. Their energies are Kohn–Sham levels, which put localised bands at too small a binding energy. Spin–orbit splitting, satellites, lifetimes and the angle of emission are left out. Spectra are broadened to 0.6 eV at half height.

A cross-section is for a whole electron, while D(E) counts only the part of each state that lies inside the atoms' spheres. So each cross-section is divided by the share of the free atom's orbital that lies inside the same sphere. That is rough where the share is small, as for a cation's empty outer shells.

Nothing bound by more than 34 eV is shown.

Ordering of polymorph F1: F1-1, Pmmn, 16 atoms, standing for orderings with 29% of the polymorph's weight at 300 K. Taken as metals: CoRe6Au, CoRe3, Re, Au.

For reference, CoRe3, Re and Au are relaxed in the same way and put through the same calculation. They made up the lowest mixture of competing phases at 0 K in the learned potential of the structure search. DFT may favour another mixture, so a sample that split could hold other phases, with other spectra.

The cross-sections are calculated for free atoms in their ground configurations, in the Hartree–Fock–Slater model, without relativity. For each electron of a shell l they are σ = (4π²αω/3)[l R(l − 1)² + (l + 1) R(l + 1)²]/(2l + 1), with R the radial dipole integral to the continuum. Each orbital is given the cross-section of the element's outermost shell of that kind. Where the filled s or p shell beneath is in the valence too, states within 6 eV of that deep band's peak are given the deep shell's cross-section instead. A d or f part with no such shell in the valence is mostly the neighbours' tails, and gets no weight.

| Shell | Level in the free atom (eV) | Barns per electron at 1.5 keV | Barns per electron at 6 keV | Radius set for the sphere (Å) | Share inside it |
| --- | --- | --- | --- | --- | --- |
| Co 4s | -7.7 | 350 | 17.8 | 1.26 | 0.376 |
| Co 4p | -3.7 | 93.3 | 1.74 | 1.26 | 0.116 |
| Co 3d | -14.2 | 506 | 2.09 | 1.26 | 0.975 |
| Re 6s | -6.9 | 288 | 22.1 | 1.45 | 0.339 |
| Re 6p | -3.5 | 118 | 7.99 | 1.45 | 0.102 |
| Re 5d | -10.7 | 1830 | 59.4 | 1.45 | 0.909 |
| Au 6s | -6.5 | 273 | 21.2 | 1.36 | 0.304 |
| Au 6p | -3.3 | 84.4 | 5.98 | 1.36 | 0.0732 |
| Au 5d | -12.6 | 2590 | 94.9 | 1.36 | 0.938 |

## CoRe6Au, polymorph F1, ordering F1-1

In r²SCAN, on a 9×7×4 mesh, the Fermi level is at 12.6570 eV. The settings and the last cycles are below, and then, as a sample of VASP's projections, those of the highest filled band at the first k-point. The atoms are 2 Co, 12 Re, 2 Au, in that order.

```
ENCUT = 500
ISMEAR = 0
SIGMA = 0.1
METAGGA = R2SCAN
LORBIT = 1
RWIGS = 1.26 1.45 1.36

       N       E                     dE             d eps       ncg     rms          rms(c)
DAV:   4    -0.776417420039E+03   -0.16734E-05   -0.19914E-05 12192   0.832E-02    0.555E-02
DAV:   5    -0.776417426421E+03   -0.63817E-05   -0.15229E-05 12144   0.711E-02
   1 F= -.77641743E+03 E0= -.77640078E+03  d E =-.333019E-01

band   127 # energy   12.57673730 # occ.  1.74366491
ion      s     py     pz     px    dxy    dyz    dz2    dxz  x2-y2  fy3x2   fxyz   fyz2    fz3   fxz2   fzx2    fx3    tot
    1  0.000  0.000  0.000  0.031  0.000  0.000  0.000  0.001  0.000  0.000  0.000  0.000  0.000  0.000  0.000  0.000  0.032
    2  0.000  0.000  0.000  0.031  0.000  0.000  0.000  0.001  0.000  0.000  0.000  0.000  0.000  0.000  0.000  0.000  0.032
    3  0.000  0.000  0.000  0.032  0.000  0.000  0.000  0.000  0.000  0.000  0.000  0.000  0.000  0.001  0.000  0.001  0.033
    4  0.000  0.000  0.000  0.033  0.000  0.000  0.000  0.001  0.000  0.000  0.000  0.000  0.000  0.001  0.000  0.001  0.036
    5  0.000  0.000  0.000  0.033  0.000  0.000  0.000  0.001  0.000  0.000  0.000  0.000  0.000  0.001  0.000  0.001  0.036
    6  0.000  0.000  0.000  0.033  0.000  0.000  0.000  0.001  0.000  0.000  0.000  0.000  0.000  0.001  0.000  0.001  0.036
    7  0.000  0.000  0.000  0.033  0.000  0.000  0.000  0.001  0.000  0.000  0.000  0.000  0.000  0.001  0.000  0.001  0.036
    8  0.000  0.000  0.000  0.032  0.000  0.000  0.000  0.000  0.000  0.000  0.000  0.000  0.000  0.001  0.000  0.001  0.033
    9  0.000  0.000  0.000  0.041  0.000  0.000  0.000  0.000  0.000  0.000  0.000  0.000  0.000  0.001  0.000  0.001  0.043
   10  0.000  0.000  0.000  0.039  0.000  0.000  0.000  0.001  0.000  0.000  0.000  0.000  0.000  0.000  0.000  0.001  0.042
   11  0.000  0.000  0.000  0.039  0.000  0.000  0.000  0.001  0.000  0.000  0.000  0.000  0.000  0.000  0.000  0.001  0.042
   12  0.000  0.000  0.000  0.039  0.000  0.000  0.000  0.001  0.000  0.000  0.000  0.000  0.000  0.000  0.000  0.001  0.042
   13  0.000  0.000  0.000  0.039  0.000  0.000  0.000  0.001  0.000  0.000  0.000  0.000  0.000  0.000  0.000  0.001  0.042
   14  0.000  0.000  0.000  0.041  0.000  0.000  0.000  0.000  0.000  0.000  0.000  0.000  0.000  0.001  0.000  0.001  0.043
   15  0.000  0.000  0.000  0.032  0.000  0.000  0.000  0.000  0.000  0.000  0.000  0.000  0.000  0.000  0.000  0.000  0.033
   16  0.000  0.000  0.000  0.032  0.000  0.000  0.000  0.000  0.000  0.000  0.000  0.000  0.000  0.000  0.000  0.000  0.033
tot    0.000  0.000  0.000  0.559  0.001  0.000  0.000  0.008  0.000  0.000  0.000  0.000  0.000  0.008  0.000  0.014  0.591
```

In LAK, on a 9×7×4 mesh, the Fermi level is at 12.9217 eV. The settings and the last cycles are below, and then, as a sample of VASP's projections, those of the highest filled band at the first k-point. The atoms are 2 Co, 12 Re, 2 Au, in that order.

```
ENCUT = 500
ISMEAR = 0
SIGMA = 0.1
METAGGA = LAK
LORBIT = 1
RWIGS = 1.26 1.45 1.36

       N       E                     dE             d eps       ncg     rms          rms(c)
DAV:  34     0.676637189428E+03    0.40391E-04   -0.12959E-04 14264   0.835E-02    0.288E-01
DAV:  35     0.676637199114E+03    0.96858E-05   -0.68049E-05 12912   0.755E-02
   1 F= 0.67663720E+03 E0= 0.67664935E+03  d E =-.243103E-01

band   127 # energy   12.88512891 # occ.  1.39454405
ion      s     py     pz     px    dxy    dyz    dz2    dxz  x2-y2  fy3x2   fxyz   fyz2    fz3   fxz2   fzx2    fx3    tot
    1  0.001  0.000  0.000  0.000  0.000  0.000  0.068  0.000  0.103  0.000  0.000  0.000  0.000  0.000  0.000  0.000  0.172
    2  0.001  0.000  0.000  0.000  0.000  0.000  0.068  0.000  0.103  0.000  0.000  0.000  0.000  0.000  0.000  0.000  0.172
    3  0.002  0.000  0.006  0.000  0.000  0.000  0.033  0.000  0.001  0.000  0.000  0.000  0.001  0.000  0.001  0.000  0.042
    4  0.002  0.001  0.002  0.000  0.000  0.002  0.022  0.000  0.003  0.001  0.000  0.001  0.000  0.000  0.000  0.000  0.033
    5  0.002  0.001  0.002  0.000  0.000  0.002  0.022  0.000  0.003  0.001  0.000  0.001  0.000  0.000  0.000  0.000  0.033
    6  0.002  0.001  0.002  0.000  0.000  0.002  0.022  0.000  0.003  0.001  0.000  0.001  0.000  0.000  0.000  0.000  0.033
    7  0.002  0.001  0.002  0.000  0.000  0.002  0.022  0.000  0.003  0.001  0.000  0.001  0.000  0.000  0.000  0.000  0.033
    8  0.002  0.000  0.006  0.000  0.000  0.000  0.033  0.000  0.001  0.000  0.000  0.000  0.001  0.000  0.001  0.000  0.042
    9  0.001  0.000  0.003  0.000  0.000  0.000  0.045  0.000  0.016  0.000  0.000  0.000  0.000  0.000  0.002  0.000  0.067
   10  0.001  0.000  0.001  0.000  0.000  0.017  0.016  0.000  0.003  0.000  0.000  0.001  0.000  0.000  0.000  0.000  0.039
   11  0.001  0.000  0.001  0.000  0.000  0.017  0.016  0.000  0.003  0.000  0.000  0.001  0.000  0.000  0.000  0.000  0.039
   12  0.001  0.000  0.001  0.000  0.000  0.017  0.016  0.000  0.003  0.000  0.000  0.001  0.000  0.000  0.000  0.000  0.039
   13  0.001  0.000  0.001  0.000  0.000  0.017  0.016  0.000  0.003  0.000  0.000  0.001  0.000  0.000  0.000  0.000  0.039
   14  0.001  0.000  0.003  0.000  0.000  0.000  0.045  0.000  0.016  0.000  0.000  0.000  0.000  0.000  0.002  0.000  0.067
   15  0.000  0.000  0.000  0.000  0.000  0.000  0.018  0.000  0.012  0.000  0.000  0.000  0.000  0.000  0.001  0.000  0.030
   16  0.000  0.000  0.000  0.000  0.000  0.000  0.018  0.000  0.012  0.000  0.000  0.000  0.000  0.000  0.001  0.000  0.030
tot    0.017  0.004  0.031  0.000  0.000  0.076  0.479  0.000  0.284  0.004  0.000  0.006  0.002  0.000  0.007  0.000  0.911
```

The filled states of r²SCAN, per eV and atom, summed from VASP's projections with a Gaussian of standard deviation 0.15 eV, and the two spectra in barns per eV and atom, are below. Rows with next to no filled states are left out.

| Binding energy (eV) | Co s | Co p | Co d | Re s | Re p | Re d | Re f | Au s | Au p | Au d | At 1.5 keV | At 6 keV |
| --- | --- | --- | --- | --- | --- | --- | --- | --- | --- | --- | --- | --- |
| -0.4 | 0.000 | 0.000 | 0.000 | 0.000 | 0.000 | 0.002 | 0.000 | 0.000 | 0.000 | 0.000 | 32.9 | 1.13 |
| -0.2 | 0.000 | 0.001 | 0.006 | 0.000 | 0.004 | 0.025 | 0.001 | 0.000 | 0.001 | 0.001 | 113 | 3.82 |
| 0.0 | 0.000 | 0.002 | 0.030 | 0.002 | 0.016 | 0.087 | 0.004 | 0.000 | 0.003 | 0.003 | 279 | 9.14 |
| 0.2 | 0.000 | 0.005 | 0.116 | 0.003 | 0.028 | 0.186 | 0.008 | 0.000 | 0.005 | 0.006 | 528 | 16.9 |
| 0.4 | 0.000 | 0.007 | 0.213 | 0.005 | 0.038 | 0.323 | 0.013 | 0.001 | 0.008 | 0.011 | 806 | 25.6 |
| 0.6 | 0.001 | 0.008 | 0.240 | 0.006 | 0.047 | 0.417 | 0.016 | 0.001 | 0.011 | 0.016 | 1040 | 33 |
| 0.8 | 0.001 | 0.009 | 0.275 | 0.007 | 0.055 | 0.458 | 0.016 | 0.001 | 0.013 | 0.018 | 1210 | 38.4 |
| 1.0 | 0.001 | 0.012 | 0.327 | 0.009 | 0.065 | 0.515 | 0.017 | 0.001 | 0.013 | 0.018 | 1360 | 43.1 |
| 1.2 | 0.001 | 0.014 | 0.384 | 0.010 | 0.075 | 0.571 | 0.017 | 0.001 | 0.013 | 0.018 | 1510 | 47.5 |
| 1.4 | 0.002 | 0.015 | 0.447 | 0.012 | 0.083 | 0.608 | 0.019 | 0.002 | 0.013 | 0.022 | 1630 | 51.2 |
| 1.6 | 0.002 | 0.013 | 0.462 | 0.014 | 0.083 | 0.648 | 0.020 | 0.002 | 0.013 | 0.027 | 1690 | 53.5 |
| 1.8 | 0.001 | 0.011 | 0.389 | 0.013 | 0.080 | 0.646 | 0.019 | 0.002 | 0.012 | 0.029 | 1680 | 53.7 |
| 2.0 | 0.001 | 0.008 | 0.279 | 0.013 | 0.076 | 0.617 | 0.017 | 0.002 | 0.011 | 0.031 | 1610 | 52.6 |
| 2.2 | 0.001 | 0.007 | 0.205 | 0.013 | 0.072 | 0.611 | 0.017 | 0.001 | 0.010 | 0.037 | 1550 | 51.4 |
| 2.4 | 0.001 | 0.008 | 0.140 | 0.012 | 0.066 | 0.584 | 0.016 | 0.001 | 0.009 | 0.044 | 1490 | 50.3 |
| 2.6 | 0.002 | 0.010 | 0.100 | 0.014 | 0.063 | 0.576 | 0.014 | 0.001 | 0.010 | 0.052 | 1440 | 49.2 |
| 2.8 | 0.002 | 0.011 | 0.074 | 0.015 | 0.058 | 0.521 | 0.012 | 0.001 | 0.011 | 0.055 | 1400 | 48.6 |
| 3.0 | 0.002 | 0.010 | 0.063 | 0.017 | 0.059 | 0.520 | 0.012 | 0.001 | 0.014 | 0.065 | 1450 | 50.7 |
| 3.2 | 0.002 | 0.011 | 0.057 | 0.023 | 0.065 | 0.604 | 0.013 | 0.002 | 0.017 | 0.080 | 1580 | 55.7 |
| 3.4 | 0.002 | 0.012 | 0.057 | 0.029 | 0.070 | 0.685 | 0.014 | 0.002 | 0.017 | 0.088 | 1720 | 60.6 |
| 3.6 | 0.003 | 0.011 | 0.061 | 0.029 | 0.070 | 0.706 | 0.013 | 0.002 | 0.015 | 0.093 | 1780 | 62.6 |
| 3.8 | 0.004 | 0.009 | 0.058 | 0.026 | 0.062 | 0.673 | 0.012 | 0.003 | 0.012 | 0.091 | 1760 | 61.5 |
| 4.0 | 0.004 | 0.007 | 0.061 | 0.025 | 0.057 | 0.671 | 0.011 | 0.003 | 0.011 | 0.080 | 1690 | 58.9 |
| 4.2 | 0.005 | 0.008 | 0.069 | 0.025 | 0.055 | 0.653 | 0.011 | 0.003 | 0.010 | 0.071 | 1550 | 54.1 |
| 4.4 | 0.005 | 0.008 | 0.057 | 0.024 | 0.047 | 0.507 | 0.008 | 0.002 | 0.009 | 0.061 | 1330 | 46.7 |
| 4.6 | 0.004 | 0.007 | 0.043 | 0.026 | 0.041 | 0.386 | 0.006 | 0.002 | 0.008 | 0.055 | 1120 | 39.8 |
| 4.8 | 0.004 | 0.008 | 0.038 | 0.032 | 0.041 | 0.358 | 0.006 | 0.003 | 0.007 | 0.055 | 1000 | 36 |
| 5.0 | 0.006 | 0.006 | 0.032 | 0.037 | 0.039 | 0.315 | 0.005 | 0.004 | 0.006 | 0.053 | 964 | 35.2 |
| 5.2 | 0.009 | 0.005 | 0.033 | 0.049 | 0.044 | 0.331 | 0.005 | 0.005 | 0.007 | 0.067 | 1000 | 37.1 |
| 5.4 | 0.014 | 0.006 | 0.035 | 0.060 | 0.049 | 0.376 | 0.006 | 0.005 | 0.008 | 0.077 | 1060 | 39.4 |
| 5.6 | 0.015 | 0.005 | 0.028 | 0.061 | 0.045 | 0.354 | 0.005 | 0.006 | 0.009 | 0.075 | 1060 | 39.8 |
| 5.8 | 0.017 | 0.005 | 0.021 | 0.063 | 0.041 | 0.321 | 0.005 | 0.006 | 0.008 | 0.081 | 1020 | 38.8 |
| 6.0 | 0.018 | 0.004 | 0.015 | 0.063 | 0.036 | 0.268 | 0.004 | 0.008 | 0.007 | 0.104 | 1010 | 38.5 |
| 6.2 | 0.015 | 0.004 | 0.009 | 0.059 | 0.033 | 0.207 | 0.004 | 0.009 | 0.006 | 0.160 | 1070 | 41.1 |
| 6.4 | 0.012 | 0.004 | 0.006 | 0.058 | 0.031 | 0.182 | 0.004 | 0.009 | 0.005 | 0.257 | 1250 | 48 |
| 6.6 | 0.010 | 0.003 | 0.005 | 0.059 | 0.032 | 0.182 | 0.005 | 0.008 | 0.005 | 0.390 | 1490 | 56.9 |
| 6.8 | 0.009 | 0.002 | 0.005 | 0.060 | 0.033 | 0.196 | 0.006 | 0.010 | 0.005 | 0.460 | 1660 | 63.1 |
| 7.0 | 0.006 | 0.002 | 0.004 | 0.060 | 0.030 | 0.187 | 0.005 | 0.011 | 0.004 | 0.440 | 1710 | 64.8 |
| 7.2 | 0.005 | 0.003 | 0.003 | 0.067 | 0.030 | 0.191 | 0.005 | 0.012 | 0.003 | 0.442 | 1680 | 63.8 |
| 7.4 | 0.005 | 0.003 | 0.003 | 0.075 | 0.029 | 0.195 | 0.004 | 0.016 | 0.003 | 0.406 | 1580 | 60.5 |
| 7.6 | 0.005 | 0.002 | 0.002 | 0.082 | 0.025 | 0.174 | 0.003 | 0.020 | 0.003 | 0.329 | 1410 | 55.1 |
| 7.8 | 0.006 | 0.003 | 0.002 | 0.104 | 0.026 | 0.158 | 0.002 | 0.026 | 0.003 | 0.288 | 1200 | 48 |
| 8.0 | 0.006 | 0.002 | 0.002 | 0.106 | 0.025 | 0.121 | 0.002 | 0.029 | 0.003 | 0.221 | 911 | 37.4 |
| 8.2 | 0.004 | 0.001 | 0.001 | 0.065 | 0.015 | 0.053 | 0.001 | 0.020 | 0.002 | 0.092 | 560 | 24 |
| 8.4 | 0.003 | 0.001 | 0.000 | 0.052 | 0.012 | 0.020 | 0.000 | 0.018 | 0.002 | 0.027 | 293 | 13.7 |
| 8.6 | 0.003 | 0.001 | 0.000 | 0.051 | 0.011 | 0.012 | 0.000 | 0.018 | 0.002 | 0.013 | 162 | 8.58 |
| 8.8 | 0.003 | 0.001 | 0.000 | 0.045 | 0.008 | 0.007 | 0.000 | 0.014 | 0.001 | 0.007 | 106 | 6.21 |
| 9.0 | 0.002 | 0.000 | 0.000 | 0.036 | 0.006 | 0.004 | 0.000 | 0.011 | 0.001 | 0.003 | 76.1 | 4.78 |
| 9.2 | 0.003 | 0.000 | 0.000 | 0.033 | 0.005 | 0.002 | 0.000 | 0.009 | 0.001 | 0.002 | 60.2 | 3.98 |
| 9.4 | 0.002 | 0.000 | 0.000 | 0.034 | 0.004 | 0.002 | 0.000 | 0.010 | 0.001 | 0.001 | 51.8 | 3.55 |
| 9.6 | 0.002 | 0.000 | 0.000 | 0.031 | 0.004 | 0.001 | 0.000 | 0.010 | 0.001 | 0.001 | 43.7 | 3.06 |
| 9.8 | 0.001 | 0.000 | 0.000 | 0.021 | 0.002 | 0.001 | 0.000 | 0.006 | 0.000 | 0.000 | 34.5 | 2.46 |
| 10.0 | 0.001 | 0.000 | 0.000 | 0.017 | 0.002 | 0.000 | 0.000 | 0.006 | 0.000 | 0.000 | 28.5 | 2.07 |
| 10.2 | 0.001 | 0.000 | 0.000 | 0.021 | 0.002 | 0.000 | 0.000 | 0.008 | 0.000 | 0.000 | 26.5 | 1.94 |
| 10.4 | 0.001 | 0.000 | 0.000 | 0.018 | 0.001 | 0.000 | 0.000 | 0.006 | 0.000 | 0.000 | 23.9 | 1.77 |
| 10.6 | 0.001 | 0.000 | 0.000 | 0.016 | 0.001 | 0.000 | 0.000 | 0.005 | 0.000 | 0.000 | 19.6 | 1.46 |
| 10.8 | 0.001 | 0.000 | 0.000 | 0.012 | 0.000 | 0.000 | 0.000 | 0.004 | 0.000 | 0.000 | 14 | 1.05 |
| 11.0 | 0.000 | 0.000 | 0.000 | 0.005 | 0.000 | 0.000 | 0.000 | 0.002 | 0.000 | 0.000 | 7.6 | 0.57 |

The peaks at 1.5 keV are below. A peak's place in LAK is the energy that has the same share of the electrons above it.

| Phase | Binding energy (eV) | In LAK (eV) | Height (b/eV per atom) | Made of |
| --- | --- | --- | --- | --- |
| F1-1 | 1.7 ± <0.1 | 1.7 | 1690 | Re d 75%, Co d 12% |
| F1-1 | 3.6 ± 0.1 | 3.7 | 1780 | Re d 77%, Au d 14% |
| F1-1 | 7.0 ± 0.1 | 7.1 | 1710 | Au d 71%, Re d 22% |

## CoRe3, a competing phase

In r²SCAN, on a 9×8×8 mesh, the Fermi level is at 12.3791 eV. The settings and the last cycles are below, and then, as a sample of VASP's projections, those of the highest filled band at the first k-point. The atoms are 2 Co, 6 Re, in that order.

```
ENCUT = 500
ISMEAR = 0
SIGMA = 0.1
METAGGA = R2SCAN
LORBIT = 1
RWIGS = 1.26 1.45

       N       E                     dE             d eps       ncg     rms          rms(c)
DAV:  16    -0.353308118460E+03   -0.11797E-04   -0.90676E-06  4640   0.109E-01    0.533E-02
DAV:  17    -0.353308114186E+03    0.42738E-05   -0.23656E-05  5704   0.450E-02
   1 F= -.35330811E+03 E0= -.35328635E+03  d E =-.435357E-01

band    62 # energy   11.86995807 # occ.  2.00000000
ion      s     py     pz     px    dxy    dyz    dz2    dxz  x2-y2  fy3x2   fxyz   fyz2    fz3   fxz2   fzx2    fx3    tot
    1  0.000  0.000  0.000  0.000  0.000  0.084  0.000  0.203  0.000  0.000  0.000  0.000  0.000  0.000  0.000  0.000  0.287
    2  0.000  0.000  0.000  0.000  0.000  0.084  0.000  0.203  0.000  0.000  0.000  0.000  0.000  0.000  0.000  0.000  0.287
    3  0.000  0.000  0.000  0.000  0.000  0.010  0.000  0.065  0.000  0.000  0.001  0.000  0.000  0.000  0.000  0.000  0.077
    4  0.000  0.000  0.000  0.000  0.000  0.011  0.000  0.023  0.000  0.000  0.001  0.000  0.000  0.000  0.000  0.000  0.036
    5  0.000  0.000  0.000  0.000  0.000  0.037  0.000  0.043  0.000  0.000  0.001  0.000  0.000  0.000  0.000  0.000  0.081
    6  0.000  0.000  0.000  0.000  0.000  0.010  0.000  0.065  0.000  0.000  0.001  0.000  0.000  0.000  0.000  0.000  0.077
    7  0.000  0.000  0.000  0.000  0.000  0.011  0.000  0.023  0.000  0.000  0.001  0.000  0.000  0.000  0.000  0.000  0.036
    8  0.000  0.000  0.000  0.000  0.000  0.037  0.000  0.043  0.000  0.000  0.001  0.000  0.000  0.000  0.000  0.000  0.081
tot    0.000  0.000  0.001  0.000  0.000  0.282  0.000  0.668  0.000  0.000  0.006  0.000  0.000  0.000  0.003  0.000  0.961
```

In LAK, on a 9×8×8 mesh, the Fermi level is at 12.6468 eV. The settings and the last cycles are below, and then, as a sample of VASP's projections, those of the highest filled band at the first k-point. The atoms are 2 Co, 6 Re, in that order.

```
ENCUT = 500
ISMEAR = 0
SIGMA = 0.1
METAGGA = LAK
LORBIT = 1
RWIGS = 1.26 1.45

       N       E                     dE             d eps       ncg     rms          rms(c)
DAV:  21     0.286088725144E+03   -0.83508E-05   -0.36173E-06  4672   0.719E-02    0.266E-02
DAV:  22     0.286088718952E+03   -0.61923E-05   -0.36945E-06  4608   0.751E-02
   1 F= 0.28608872E+03 E0= 0.28610959E+03  d E =-.417338E-01

band    62 # energy   12.12789563 # occ.  2.00000000
ion      s     py     pz     px    dxy    dyz    dz2    dxz  x2-y2  fy3x2   fxyz   fyz2    fz3   fxz2   fzx2    fx3    tot
    1  0.000  0.000  0.000  0.000  0.000  0.235  0.000  0.058  0.000  0.000  0.000  0.000  0.000  0.000  0.000  0.000  0.294
    2  0.000  0.000  0.000  0.000  0.000  0.235  0.000  0.058  0.000  0.000  0.000  0.000  0.000  0.000  0.000  0.000  0.294
    3  0.000  0.000  0.000  0.000  0.000  0.025  0.000  0.018  0.000  0.000  0.000  0.000  0.000  0.000  0.001  0.000  0.045
    4  0.000  0.000  0.000  0.000  0.000  0.047  0.000  0.002  0.000  0.000  0.000  0.000  0.000  0.000  0.001  0.000  0.051
    5  0.000  0.000  0.000  0.000  0.000  0.070  0.000  0.020  0.000  0.000  0.000  0.000  0.000  0.000  0.001  0.000  0.092
    6  0.000  0.000  0.000  0.000  0.000  0.025  0.000  0.018  0.000  0.000  0.000  0.000  0.000  0.000  0.001  0.000  0.045
    7  0.000  0.000  0.000  0.000  0.000  0.047  0.000  0.002  0.000  0.000  0.000  0.000  0.000  0.000  0.001  0.000  0.051
    8  0.000  0.000  0.000  0.000  0.000  0.070  0.000  0.020  0.000  0.000  0.000  0.000  0.000  0.000  0.001  0.000  0.092
tot    0.000  0.000  0.001  0.000  0.000  0.754  0.000  0.196  0.000  0.000  0.002  0.000  0.000  0.000  0.007  0.000  0.961
```

The filled states of r²SCAN, per eV and atom, summed from VASP's projections with a Gaussian of standard deviation 0.15 eV, and the two spectra in barns per eV and atom, are below. Rows with next to no filled states are left out.

| Binding energy (eV) | Co s | Co p | Co d | Re s | Re p | Re d | Re f | At 1.5 keV | At 6 keV |
| --- | --- | --- | --- | --- | --- | --- | --- | --- | --- |
| -0.4 | 0.000 | 0.000 | 0.003 | 0.000 | 0.000 | 0.004 | 0.000 | 75.3 | 2.2 |
| -0.2 | 0.000 | 0.002 | 0.047 | 0.001 | 0.006 | 0.052 | 0.002 | 254 | 7.38 |
| 0.0 | 0.001 | 0.008 | 0.202 | 0.003 | 0.023 | 0.205 | 0.009 | 565 | 16.4 |
| 0.2 | 0.001 | 0.013 | 0.352 | 0.005 | 0.043 | 0.353 | 0.015 | 923 | 26.9 |
| 0.4 | 0.002 | 0.019 | 0.471 | 0.008 | 0.064 | 0.474 | 0.019 | 1230 | 36.1 |
| 0.6 | 0.002 | 0.024 | 0.510 | 0.009 | 0.078 | 0.545 | 0.021 | 1460 | 43 |
| 0.8 | 0.003 | 0.028 | 0.574 | 0.012 | 0.091 | 0.584 | 0.021 | 1640 | 48.2 |
| 1.0 | 0.004 | 0.027 | 0.735 | 0.015 | 0.101 | 0.656 | 0.022 | 1790 | 52.1 |
| 1.2 | 0.005 | 0.022 | 0.804 | 0.015 | 0.096 | 0.688 | 0.022 | 1860 | 53.6 |
| 1.4 | 0.006 | 0.019 | 0.739 | 0.016 | 0.084 | 0.653 | 0.021 | 1820 | 52.4 |
| 1.6 | 0.006 | 0.019 | 0.681 | 0.017 | 0.079 | 0.613 | 0.020 | 1740 | 50.3 |
| 1.8 | 0.005 | 0.018 | 0.646 | 0.015 | 0.079 | 0.600 | 0.020 | 1690 | 49.5 |
| 2.0 | 0.004 | 0.016 | 0.552 | 0.013 | 0.076 | 0.630 | 0.021 | 1660 | 49.6 |
| 2.2 | 0.004 | 0.018 | 0.452 | 0.013 | 0.080 | 0.694 | 0.022 | 1540 | 47.1 |
| 2.4 | 0.002 | 0.018 | 0.270 | 0.010 | 0.063 | 0.496 | 0.017 | 1260 | 39.3 |
| 2.6 | 0.002 | 0.015 | 0.166 | 0.007 | 0.047 | 0.324 | 0.012 | 976 | 31.2 |
| 2.8 | 0.003 | 0.014 | 0.151 | 0.008 | 0.049 | 0.309 | 0.011 | 888 | 29 |
| 3.0 | 0.003 | 0.017 | 0.146 | 0.012 | 0.063 | 0.378 | 0.012 | 1000 | 33.4 |
| 3.2 | 0.004 | 0.022 | 0.130 | 0.016 | 0.078 | 0.524 | 0.013 | 1220 | 41.1 |
| 3.4 | 0.004 | 0.025 | 0.133 | 0.017 | 0.085 | 0.652 | 0.015 | 1380 | 46.8 |
| 3.6 | 0.005 | 0.022 | 0.122 | 0.017 | 0.074 | 0.628 | 0.013 | 1420 | 48 |
| 3.8 | 0.005 | 0.019 | 0.101 | 0.020 | 0.064 | 0.587 | 0.012 | 1390 | 47 |
| 4.0 | 0.007 | 0.017 | 0.096 | 0.022 | 0.060 | 0.601 | 0.011 | 1390 | 47 |
| 4.2 | 0.008 | 0.018 | 0.110 | 0.027 | 0.063 | 0.633 | 0.011 | 1400 | 47.5 |
| 4.4 | 0.009 | 0.018 | 0.123 | 0.035 | 0.066 | 0.619 | 0.009 | 1340 | 45.7 |
| 4.6 | 0.008 | 0.015 | 0.104 | 0.039 | 0.055 | 0.510 | 0.007 | 1170 | 40.2 |
| 4.8 | 0.008 | 0.011 | 0.073 | 0.040 | 0.040 | 0.370 | 0.005 | 989 | 34.4 |
| 5.0 | 0.012 | 0.010 | 0.059 | 0.046 | 0.035 | 0.348 | 0.005 | 937 | 33.1 |
| 5.2 | 0.020 | 0.011 | 0.059 | 0.057 | 0.039 | 0.427 | 0.006 | 1040 | 36.9 |
| 5.4 | 0.028 | 0.012 | 0.068 | 0.074 | 0.046 | 0.534 | 0.007 | 1170 | 42 |
| 5.6 | 0.031 | 0.014 | 0.065 | 0.097 | 0.048 | 0.533 | 0.006 | 1200 | 43.7 |
| 5.8 | 0.031 | 0.014 | 0.055 | 0.112 | 0.044 | 0.455 | 0.005 | 1100 | 40.9 |
| 6.0 | 0.027 | 0.011 | 0.044 | 0.107 | 0.033 | 0.364 | 0.004 | 938 | 35.5 |
| 6.2 | 0.026 | 0.008 | 0.033 | 0.092 | 0.026 | 0.300 | 0.003 | 791 | 30.6 |
| 6.4 | 0.029 | 0.009 | 0.023 | 0.106 | 0.028 | 0.252 | 0.002 | 675 | 27.2 |
| 6.6 | 0.032 | 0.010 | 0.015 | 0.124 | 0.032 | 0.201 | 0.002 | 560 | 23.5 |
| 6.8 | 0.025 | 0.008 | 0.008 | 0.099 | 0.025 | 0.137 | 0.001 | 421 | 18.5 |
| 7.0 | 0.016 | 0.005 | 0.004 | 0.066 | 0.015 | 0.075 | 0.000 | 288 | 13.3 |
| 7.2 | 0.014 | 0.005 | 0.003 | 0.073 | 0.016 | 0.041 | 0.000 | 197 | 9.91 |
| 7.4 | 0.013 | 0.004 | 0.002 | 0.072 | 0.016 | 0.022 | 0.000 | 139 | 7.64 |
| 7.6 | 0.007 | 0.003 | 0.001 | 0.046 | 0.009 | 0.010 | 0.000 | 99.3 | 5.84 |
| 7.8 | 0.007 | 0.003 | 0.001 | 0.048 | 0.009 | 0.007 | 0.000 | 79.6 | 4.92 |
| 8.0 | 0.007 | 0.003 | 0.001 | 0.051 | 0.008 | 0.007 | 0.000 | 72.8 | 4.62 |
| 8.2 | 0.007 | 0.002 | 0.000 | 0.047 | 0.007 | 0.005 | 0.000 | 67.4 | 4.37 |
| 8.4 | 0.008 | 0.002 | 0.000 | 0.047 | 0.006 | 0.004 | 0.000 | 60.4 | 3.98 |
| 8.6 | 0.007 | 0.001 | 0.000 | 0.039 | 0.005 | 0.002 | 0.000 | 51.9 | 3.48 |
| 8.8 | 0.006 | 0.001 | 0.000 | 0.032 | 0.004 | 0.002 | 0.000 | 45.1 | 3.07 |
| 9.0 | 0.007 | 0.001 | 0.000 | 0.036 | 0.003 | 0.001 | 0.000 | 41 | 2.82 |
| 9.2 | 0.006 | 0.001 | 0.000 | 0.032 | 0.003 | 0.001 | 0.000 | 35.6 | 2.47 |
| 9.4 | 0.004 | 0.000 | 0.000 | 0.021 | 0.001 | 0.000 | 0.000 | 29.6 | 2.07 |
| 9.6 | 0.005 | 0.000 | 0.000 | 0.026 | 0.001 | 0.000 | 0.000 | 25.4 | 1.79 |
| 9.8 | 0.004 | 0.000 | 0.000 | 0.019 | 0.001 | 0.000 | 0.000 | 20.6 | 1.46 |
| 10.0 | 0.003 | 0.000 | 0.000 | 0.013 | 0.000 | 0.000 | 0.000 | 14.7 | 1.05 |
| 10.2 | 0.002 | 0.000 | 0.000 | 0.008 | 0.000 | 0.000 | 0.000 | 8.82 | 0.63 |
| 10.4 | 0.000 | 0.000 | 0.000 | 0.002 | 0.000 | 0.000 | 0.000 | 3.96 | 0.284 |

The peaks at 1.5 keV are below. A peak's place in LAK is the energy that has the same share of the electrons above it.

| Phase | Binding energy (eV) | In LAK (eV) | Height (b/eV per atom) | Made of |
| --- | --- | --- | --- | --- |
| CoRe3 | 1.2 ± <0.1 | 1.2 | 1860 | Re d 71%, Co d 21% |
| CoRe3 | 3.6 ± 0.1 | 3.7 | 1420 | Re d 87% |
| CoRe3 | 5.5 ± 0.1 | 5.6 | 1200 | Re d 84% |

## Re, a competing phase

In r²SCAN, on a 15×15×9 mesh, the Fermi level is at 12.9681 eV. The settings and the last cycles are below, and then, as a sample of VASP's projections, those of the highest filled band at the first k-point. The atoms are 2 Re, in that order.

```
ENCUT = 500
ISMEAR = 0
SIGMA = 0.1
METAGGA = R2SCAN
LORBIT = 1
RWIGS = 1.45

       N       E                     dE             d eps       ncg     rms          rms(c)
DAV:   9    -0.108191045521E+03   -0.29328E-05   -0.33306E-07  3216   0.534E-03    0.234E-02
DAV:  10    -0.108191044588E+03    0.93278E-06   -0.13557E-08  3156   0.139E-03
   1 F= -.10819104E+03 E0= -.10818790E+03  d E =-.629186E-02

band    15 # energy   12.22764594 # occ.  2.00000000
ion      s     py     pz     px    dxy    dyz    dz2    dxz  x2-y2  fy3x2   fxyz   fyz2    fz3   fxz2   fzx2    fx3    tot
    1  0.000  0.001  0.000  0.002  0.339  0.000  0.000  0.000  0.113  0.000  0.000  0.001  0.000  0.004  0.000  0.000  0.460
    2  0.000  0.001  0.000  0.002  0.339  0.000  0.000  0.000  0.113  0.000  0.000  0.001  0.000  0.004  0.000  0.000  0.460
tot    0.000  0.001  0.000  0.004  0.679  0.000  0.000  0.000  0.226  0.000  0.000  0.002  0.000  0.007  0.000  0.000  0.920
```

In LAK, on a 15×15×9 mesh, the Fermi level is at 13.2101 eV. The settings and the last cycles are below, and then, as a sample of VASP's projections, those of the highest filled band at the first k-point. The atoms are 2 Re, in that order.

```
ENCUT = 500
ISMEAR = 0
SIGMA = 0.1
METAGGA = LAK
LORBIT = 1
RWIGS = 1.45

       N       E                     dE             d eps       ncg     rms          rms(c)
DAV:  13     0.919944873678E+02    0.87692E-05   -0.23984E-07  3366   0.581E-03    0.511E-02
DAV:  14     0.919944883904E+02    0.10226E-05   -0.15889E-07  3210   0.480E-03
   1 F= 0.91994488E+02 E0= 0.91997978E+02  d E =-.697980E-02

band    15 # energy   12.51177856 # occ.  2.00000000
ion      s     py     pz     px    dxy    dyz    dz2    dxz  x2-y2  fy3x2   fxyz   fyz2    fz3   fxz2   fzx2    fx3    tot
    1 -0.000  0.001  0.000  0.002  0.339  0.000  0.000  0.000  0.113  0.000  0.000  0.001  0.000  0.004  0.000  0.000  0.459
    2 -0.000  0.001  0.000  0.002  0.339  0.000  0.000  0.000  0.113  0.000  0.000  0.001  0.000  0.004  0.000  0.000  0.459
tot   -0.000  0.001  0.000  0.004  0.677  0.000  0.000  0.000  0.226  0.000  0.000  0.003  0.000  0.008  0.000  0.000  0.918
```

The filled states of r²SCAN, per eV and atom, summed from VASP's projections with a Gaussian of standard deviation 0.15 eV, and the two spectra in barns per eV and atom, are below. Rows with next to no filled states are left out.

| Binding energy (eV) | Re s | Re p | Re d | Re f | At 1.5 keV | At 6 keV |
| --- | --- | --- | --- | --- | --- | --- |
| -0.4 | 0.000 | 0.001 | 0.004 | 0.000 | 77.6 | 2.72 |
| -0.2 | 0.001 | 0.007 | 0.056 | 0.002 | 289 | 10.1 |
| 0.0 | 0.003 | 0.033 | 0.296 | 0.009 | 698 | 24.5 |
| 0.2 | 0.007 | 0.082 | 0.604 | 0.019 | 1180 | 41.6 |
| 0.4 | 0.011 | 0.105 | 0.715 | 0.021 | 1590 | 56.3 |
| 0.6 | 0.018 | 0.130 | 0.896 | 0.024 | 1920 | 68 |
| 0.8 | 0.022 | 0.144 | 1.053 | 0.028 | 2120 | 74.9 |
| 1.0 | 0.022 | 0.127 | 0.996 | 0.026 | 2110 | 74.6 |
| 1.2 | 0.020 | 0.109 | 0.899 | 0.022 | 2000 | 70.5 |
| 1.4 | 0.020 | 0.094 | 0.872 | 0.021 | 1930 | 67.6 |
| 1.6 | 0.023 | 0.102 | 0.892 | 0.023 | 1900 | 66.8 |
| 1.8 | 0.022 | 0.092 | 0.863 | 0.022 | 1910 | 67 |
| 2.0 | 0.021 | 0.098 | 0.894 | 0.023 | 1960 | 68.8 |
| 2.2 | 0.021 | 0.115 | 0.997 | 0.027 | 1970 | 69.2 |
| 2.4 | 0.017 | 0.110 | 0.913 | 0.026 | 1740 | 61.1 |
| 2.6 | 0.010 | 0.065 | 0.539 | 0.015 | 1300 | 45.8 |
| 2.8 | 0.008 | 0.043 | 0.314 | 0.009 | 1010 | 35.9 |
| 3.0 | 0.014 | 0.071 | 0.450 | 0.013 | 1080 | 38.8 |
| 3.2 | 0.020 | 0.098 | 0.648 | 0.019 | 1340 | 47.9 |
| 3.4 | 0.021 | 0.102 | 0.732 | 0.020 | 1530 | 54.5 |
| 3.6 | 0.020 | 0.100 | 0.746 | 0.019 | 1590 | 56.6 |
| 3.8 | 0.021 | 0.093 | 0.743 | 0.017 | 1560 | 55.3 |
| 4.0 | 0.021 | 0.080 | 0.667 | 0.014 | 1470 | 52.1 |
| 4.2 | 0.021 | 0.070 | 0.615 | 0.012 | 1400 | 49.5 |
| 4.4 | 0.034 | 0.076 | 0.646 | 0.011 | 1340 | 47.9 |
| 4.6 | 0.044 | 0.073 | 0.570 | 0.009 | 1250 | 44.9 |
| 4.8 | 0.043 | 0.060 | 0.476 | 0.007 | 1140 | 41.5 |
| 5.0 | 0.054 | 0.056 | 0.469 | 0.007 | 1130 | 41.2 |
| 5.2 | 0.075 | 0.054 | 0.532 | 0.008 | 1210 | 44.2 |
| 5.4 | 0.088 | 0.054 | 0.627 | 0.009 | 1280 | 47.1 |
| 5.6 | 0.103 | 0.050 | 0.545 | 0.007 | 1270 | 47.4 |
| 5.8 | 0.139 | 0.053 | 0.536 | 0.007 | 1200 | 45.7 |
| 6.0 | 0.133 | 0.045 | 0.456 | 0.005 | 1080 | 42.2 |
| 6.2 | 0.138 | 0.039 | 0.368 | 0.003 | 964 | 38.8 |
| 6.4 | 0.184 | 0.047 | 0.355 | 0.003 | 871 | 36.2 |
| 6.6 | 0.173 | 0.039 | 0.291 | 0.002 | 748 | 31.9 |
| 6.8 | 0.137 | 0.027 | 0.221 | 0.001 | 570 | 25.1 |
| 7.0 | 0.114 | 0.025 | 0.103 | 0.001 | 382 | 18 |
| 7.2 | 0.113 | 0.027 | 0.042 | 0.001 | 237 | 12.5 |
| 7.4 | 0.076 | 0.018 | 0.020 | 0.000 | 146 | 8.55 |
| 7.6 | 0.049 | 0.011 | 0.010 | 0.000 | 101 | 6.3 |
| 7.8 | 0.067 | 0.013 | 0.009 | 0.000 | 86.5 | 5.68 |
| 8.0 | 0.065 | 0.012 | 0.007 | 0.000 | 80.3 | 5.42 |
| 8.2 | 0.059 | 0.010 | 0.005 | 0.000 | 69.6 | 4.79 |
| 8.4 | 0.045 | 0.007 | 0.003 | 0.000 | 57.6 | 4.05 |
| 8.6 | 0.045 | 0.006 | 0.002 | 0.000 | 49.5 | 3.54 |
| 8.8 | 0.039 | 0.005 | 0.001 | 0.000 | 45.7 | 3.32 |
| 9.0 | 0.048 | 0.005 | 0.001 | 0.000 | 42.5 | 3.12 |
| 9.2 | 0.036 | 0.003 | 0.001 | 0.000 | 35.9 | 2.66 |
| 9.4 | 0.023 | 0.002 | 0.000 | 0.000 | 29.5 | 2.2 |
| 9.6 | 0.034 | 0.002 | 0.000 | 0.000 | 26.4 | 1.99 |
| 9.8 | 0.025 | 0.001 | 0.000 | 0.000 | 22.3 | 1.68 |
| 10.0 | 0.017 | 0.001 | 0.000 | 0.000 | 16.4 | 1.25 |
| 10.2 | 0.014 | 0.000 | 0.000 | 0.000 | 10.8 | 0.824 |
| 10.4 | 0.005 | 0.000 | 0.000 | 0.000 | 5.66 | 0.433 |

The peaks at 1.5 keV are below. A peak's place in LAK is the energy that has the same share of the electrons above it.

| Phase | Binding energy (eV) | In LAK (eV) | Height (b/eV per atom) | Made of |
| --- | --- | --- | --- | --- |
| Re | 0.9 ± <0.1 | 0.9 | 2140 | Re d 92% |
| Re | 3.6 ± 0.1 | 3.7 | 1590 | Re d 92% |
| Re | 5.5 ± 0.1 | 5.6 | 1280 | Re d 89% |

## Au, a competing phase

In r²SCAN, on a 16×16×16 mesh, the Fermi level is at 8.4239 eV. The settings and the last cycles are below, and then, as a sample of VASP's projections, those of the highest filled band at the first k-point. The atoms are 1 Au, in that order.

```
ENCUT = 500
ISMEAR = 0
SIGMA = 0.1
METAGGA = R2SCAN
LORBIT = 1
RWIGS = 1.36

       N       E                     dE             d eps       ncg     rms          rms(c)
DAV:   6    -0.498868495122E+02   -0.29945E-05   -0.64740E-07  6022   0.197E-02    0.153E-03
DAV:   7    -0.498868496061E+02   -0.93868E-07   -0.12539E-07  3422   0.580E-03
   1 F= -.49886850E+02 E0= -.49886250E+02  d E =-.119904E-02

band    10 # energy    5.05272661 # occ.  2.00000000
ion      s     py     pz     px    dxy    dyz    dz2    dxz  x2-y2  fy3x2   fxyz   fyz2    fz3   fxz2   fzx2    fx3    tot
    1  0.000  0.000  0.000  0.000  0.000  0.000  0.000  0.000  0.933  0.000  0.000  0.000  0.000  0.000  0.000  0.000  0.933
```

In LAK, on a 16×16×16 mesh, the Fermi level is at 8.8541 eV. The settings and the last cycles are below, and then, as a sample of VASP's projections, those of the highest filled band at the first k-point. The atoms are 1 Au, in that order.

```
ENCUT = 500
ISMEAR = 0
SIGMA = 0.1
METAGGA = LAK
LORBIT = 1
RWIGS = 1.36

       N       E                     dE             d eps       ncg     rms          rms(c)
DAV:   6     0.565338647148E+02   -0.15687E-04   -0.30042E-05  7848   0.783E-02    0.431E-03
DAV:   7     0.565338648318E+02    0.11701E-06   -0.21181E-07  3714   0.167E-02
   1 F= 0.56533865E+02 E0= 0.56534485E+02  d E =-.123965E-02

band    10 # energy    5.34393721 # occ.  2.00000000
ion      s     py     pz     px    dxy    dyz    dz2    dxz  x2-y2  fy3x2   fxyz   fyz2    fz3   fxz2   fzx2    fx3    tot
    1  0.000  0.000  0.000  0.000  0.000  0.000  0.934  0.000  0.000  0.000  0.000  0.000  0.000  0.000  0.000  0.000  0.934
```

The filled states of r²SCAN, per eV and atom, summed from VASP's projections with a Gaussian of standard deviation 0.15 eV, and the two spectra in barns per eV and atom, are below. Rows with next to no filled states are left out.

| Binding energy (eV) | Au s | Au p | Au d | Au f | At 1.5 keV | At 6 keV |
| --- | --- | --- | --- | --- | --- | --- |
| -0.4 | 0.000 | 0.000 | 0.001 | 0.000 | 30.7 | 1.31 |
| -0.2 | 0.004 | 0.003 | 0.014 | 0.000 | 118 | 5.03 |
| 0.0 | 0.022 | 0.018 | 0.077 | 0.000 | 286 | 12.2 |
| 0.2 | 0.049 | 0.044 | 0.183 | 0.001 | 437 | 18.7 |
| 0.4 | 0.043 | 0.042 | 0.156 | 0.001 | 435 | 18.6 |
| 0.6 | 0.021 | 0.025 | 0.073 | 0.001 | 339 | 14.5 |
| 0.8 | 0.014 | 0.013 | 0.058 | 0.000 | 346 | 14.4 |
| 1.0 | 0.032 | 0.022 | 0.167 | 0.001 | 510 | 20.7 |
| 1.2 | 0.046 | 0.028 | 0.290 | 0.001 | 647 | 25.8 |
| 1.4 | 0.027 | 0.021 | 0.194 | 0.000 | 671 | 26.3 |
| 1.6 | 0.009 | 0.010 | 0.121 | 0.000 | 1010 | 38.1 |
| 1.8 | 0.011 | 0.009 | 0.546 | 0.001 | 2230 | 82.8 |
| 2.0 | 0.028 | 0.019 | 1.640 | 0.002 | 4060 | 150 |
| 2.2 | 0.022 | 0.017 | 2.296 | 0.004 | 5290 | 195 |
| 2.4 | 0.009 | 0.013 | 1.967 | 0.005 | 5310 | 196 |
| 2.6 | 0.008 | 0.017 | 1.671 | 0.005 | 4750 | 175 |
| 2.8 | 0.011 | 0.020 | 1.394 | 0.005 | 4350 | 161 |
| 3.0 | 0.017 | 0.028 | 1.605 | 0.007 | 4340 | 161 |
| 3.2 | 0.017 | 0.032 | 1.549 | 0.006 | 4530 | 168 |
| 3.4 | 0.021 | 0.039 | 1.756 | 0.008 | 4730 | 175 |
| 3.6 | 0.019 | 0.038 | 1.818 | 0.008 | 4700 | 174 |
| 3.8 | 0.014 | 0.038 | 1.479 | 0.006 | 4400 | 163 |
| 4.0 | 0.023 | 0.050 | 1.414 | 0.006 | 4290 | 160 |
| 4.2 | 0.035 | 0.058 | 1.532 | 0.006 | 4700 | 176 |
| 4.4 | 0.034 | 0.064 | 2.026 | 0.007 | 5430 | 202 |
| 4.6 | 0.031 | 0.062 | 2.290 | 0.007 | 5810 | 216 |
| 4.8 | 0.038 | 0.060 | 2.000 | 0.006 | 5530 | 206 |
| 5.0 | 0.034 | 0.051 | 1.687 | 0.006 | 4960 | 185 |
| 5.2 | 0.023 | 0.045 | 1.586 | 0.006 | 4490 | 167 |
| 5.4 | 0.016 | 0.048 | 1.506 | 0.005 | 4090 | 152 |
| 5.6 | 0.015 | 0.046 | 1.271 | 0.004 | 3620 | 135 |
| 5.8 | 0.022 | 0.039 | 1.062 | 0.003 | 3240 | 121 |
| 6.0 | 0.038 | 0.034 | 1.053 | 0.003 | 3150 | 118 |
| 6.2 | 0.068 | 0.033 | 1.163 | 0.003 | 3300 | 125 |
| 6.4 | 0.110 | 0.035 | 1.258 | 0.003 | 3420 | 130 |
| 6.6 | 0.143 | 0.034 | 1.209 | 0.003 | 3240 | 125 |
| 6.8 | 0.166 | 0.031 | 0.959 | 0.002 | 2670 | 105 |
| 7.0 | 0.162 | 0.025 | 0.577 | 0.001 | 1900 | 76.3 |
| 7.2 | 0.152 | 0.020 | 0.341 | 0.001 | 1210 | 50.2 |
| 7.4 | 0.114 | 0.014 | 0.176 | 0.000 | 700 | 30.6 |
| 7.6 | 0.096 | 0.012 | 0.067 | 0.000 | 377 | 17.9 |
| 7.8 | 0.082 | 0.011 | 0.028 | 0.000 | 200 | 10.6 |
| 8.0 | 0.052 | 0.006 | 0.011 | 0.000 | 117 | 6.95 |
| 8.2 | 0.060 | 0.006 | 0.008 | 0.000 | 84.3 | 5.46 |
| 8.4 | 0.059 | 0.006 | 0.005 | 0.000 | 68.3 | 4.65 |
| 8.6 | 0.040 | 0.003 | 0.002 | 0.000 | 54.5 | 3.84 |
| 8.8 | 0.042 | 0.003 | 0.001 | 0.000 | 45 | 3.27 |
| 9.0 | 0.040 | 0.002 | 0.001 | 0.000 | 38.2 | 2.83 |
| 9.2 | 0.028 | 0.001 | 0.000 | 0.000 | 30.8 | 2.32 |
| 9.4 | 0.027 | 0.001 | 0.000 | 0.000 | 23.8 | 1.81 |
| 9.6 | 0.018 | 0.000 | 0.000 | 0.000 | 16.6 | 1.28 |

The peaks at 1.5 keV are below. A peak's place in LAK is the energy that has the same share of the electrons above it.

| Phase | Binding energy (eV) | In LAK (eV) | Height (b/eV per atom) | Made of |
| --- | --- | --- | --- | --- |
| Au | 2.3 ± 0.1 | 2.4 | 5430 | Au d 99% |
| Au | 3.5 ± 0.1 | 3.6 | 4760 | Au d 99% |
| Au | 4.6 ± 0.1 | 4.7 | 5810 | Au d 98% |

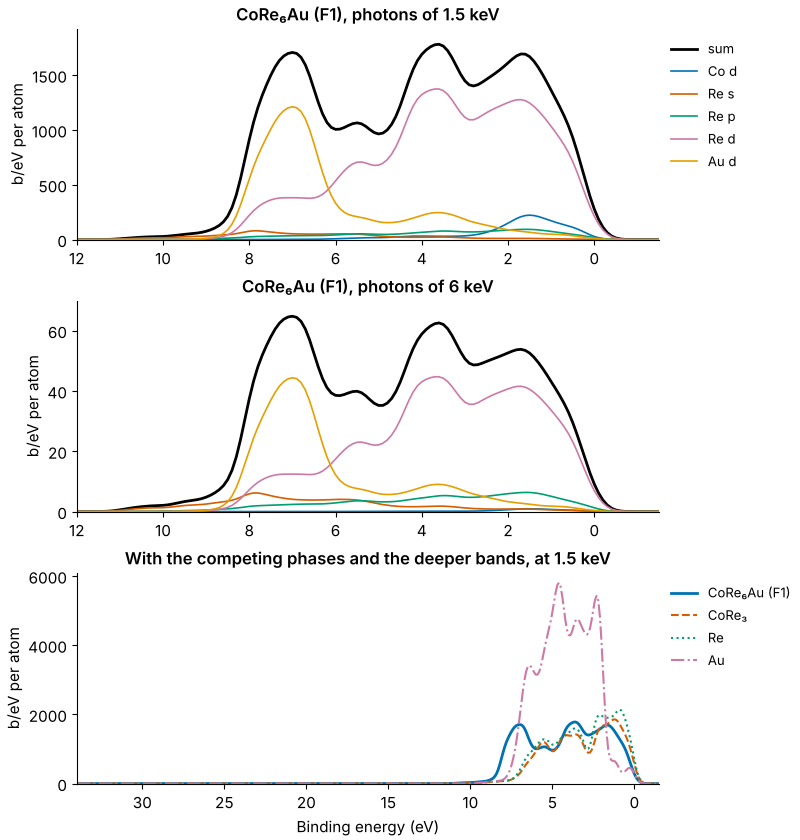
The valence photoemission of CoRe6Au (F1) in r²SCAN without spin–orbit coupling, by orbital at two photon energies, and beside its competing phases. Each crystal's energies are counted from its own valence top, or Fermi level if it has no gap, and lines are drawn 0.6 eV wide. The first two panels are scaled to the upper band, so a deeper peak may run off them.

## Wall times

Each is the whole time from the start to the converged result. Like runs can differ several times over from one machine to another.

```
VASP, r²SCAN, valence states, CoRe6Au (F1-1), 16 atoms, 500 eV, 9×7×4 k-points: 51.7 min on 16 virtual CPU cores (AMD EPYC)
VASP, LAK, valence states, CoRe6Au (F1-1), 16 atoms, 500 eV, 9×7×4 k-points: 11.9 min on 16 virtual CPU cores (AMD EPYC)
VASP, r²SCAN, valence states, CoRe3, 8 atoms, 500 eV, 9×8×8 k-points: 3.0 min on 16 virtual CPU cores (AMD EPYC)
VASP, LAK, valence states, CoRe3, 8 atoms, 500 eV, 9×8×8 k-points: 2.0 min on 16 virtual CPU cores (Intel(R) Xeon(R) Processor)
VASP, r²SCAN, valence states, Re, 2 atoms, 500 eV, 15×15×9 k-points: 0.47 min on 16 virtual CPU cores (AMD EPYC)
VASP, LAK, valence states, Re, 2 atoms, 500 eV, 15×15×9 k-points: 0.48 min on 16 virtual CPU cores (AMD EPYC)
VASP, r²SCAN, valence states, Au, 1 atoms, 500 eV, 16×16×16 k-points: 0.23 min on 16 virtual CPU cores (AMD EPYC)
VASP, LAK, valence states, Au, 1 atoms, 500 eV, 16×16×16 k-points: 0.15 min on 16 virtual CPU cores (AMD EPYC)
```
